# The vibrations of CsRbTlCoCl6

The nominal charges in CsRbTlCoCl6 are Cs +1, Rb +1, Tl +1, Co +3 and Cl -1. These are the harmonic vibrations of its low states, in a learned interatomic potential.

## S1, at 0.0 meV/atom

Harmonic phonons, in a supercell of 40 atoms: the mean frequency is 3.77 THz and the highest 10.24 THz.
This small supercell only interpolates most wave vectors, so imaginary modes in it are weak evidence of instability. They came out at q = (0.5, 0, 0.5), 0.58i THz (its cell is too large to follow); q = (0.5, 0.5, 0.5), 0.40i THz (its cell is too large to follow); q = (0.5, 0, 0), 0.36i THz (its cell is too large to follow).
The zero-point energy is 23.4 meV/atom. The vibrational free energy is -58.2 meV/atom at 300 K and -435.0 at 900 K, with entropies of 5.39 and 8.62 k per atom.

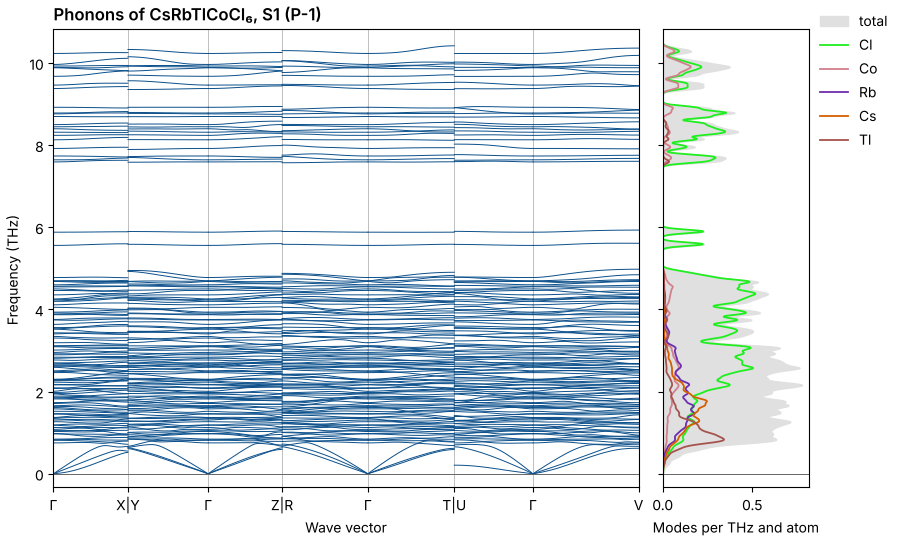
The phonon dispersion of S1, the lowest state, and its density of states by element, from finite displacements in a supercell of 320 atoms in the learned potential, with no splitting of longitudinal and transverse optical modes at Γ. No branch is imaginary. The search's smaller supercell had given 0.58i THz at q = (0.5, 0, 0.5), which this one doesn't bear out. The top tenth of the frequency range, which ends near 10.4 THz, is 58% Cl and 41% Co by kinetic energy, and the lowest 15% of the modes are 40% Tl, 22% Cl and 19% Cs.

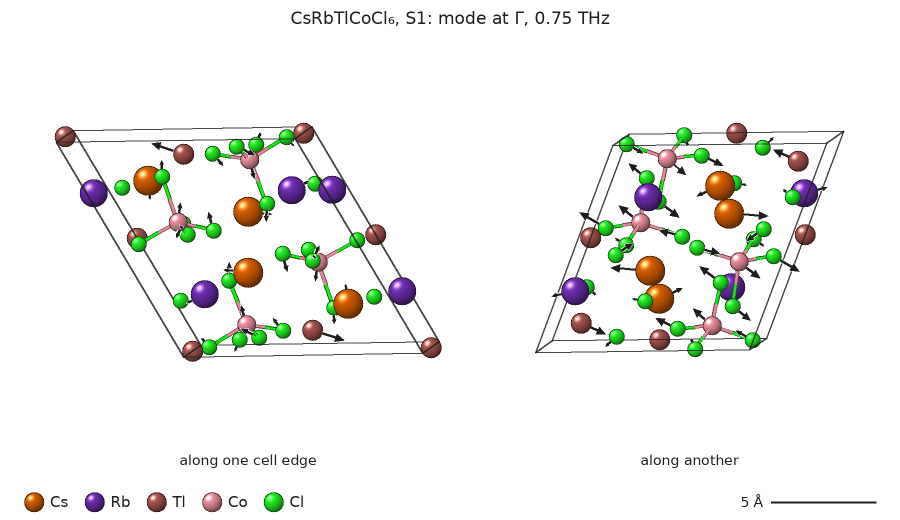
The lowest optical mode at Γ, in S1: 0.75 THz (25 cm⁻¹). By kinetic energy it is 42% Tl, 27% Cs and 20% Cl. The arrows give the atoms' displacements, much enlarged and seen along two edges of the cell. Those under 15% of the largest are left out.

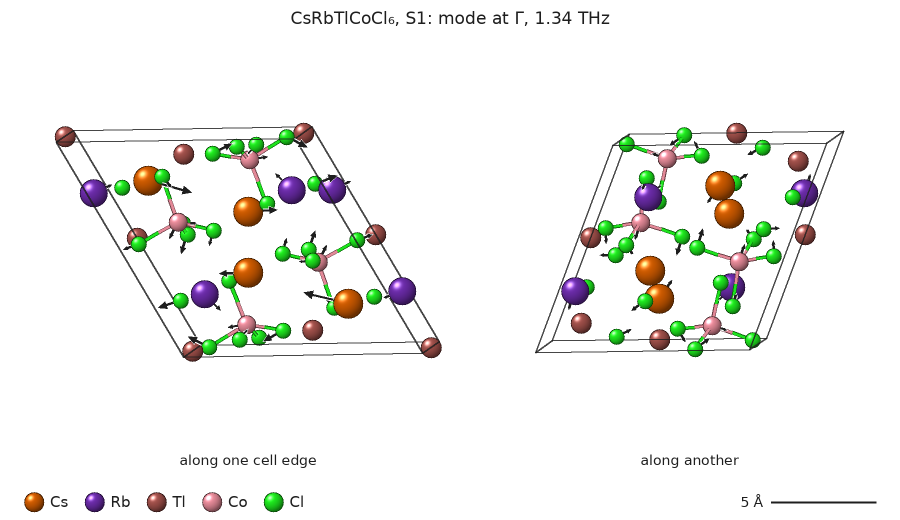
The mode at Γ in which Cs carries most of the motion, in S1: 1.34 THz (45 cm⁻¹). By kinetic energy it is 64% Cs and 24% Cl. The arrows give the atoms' displacements, much enlarged and seen along two edges of the cell. Those under 15% of the largest are left out.

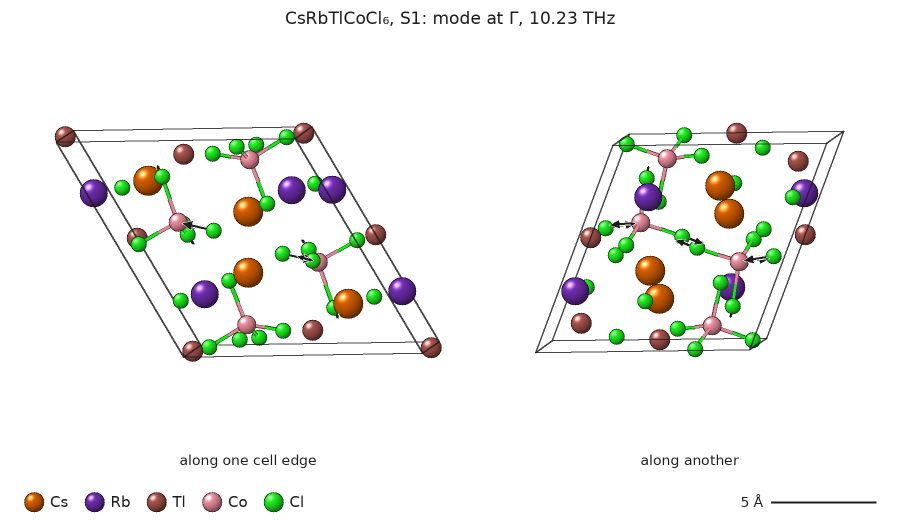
The highest mode at Γ, in S1: 10.23 THz (341 cm⁻¹). By kinetic energy it is 58% Cl and 42% Co. The arrows give the atoms' displacements, much enlarged and seen along two edges of the cell. Those under 15% of the largest are left out.

## S32, at +0.4 meV/atom

Harmonic phonons, in a supercell of 80 atoms: the mean frequency is 3.73 THz and the highest 9.77 THz.
This small supercell only interpolates most wave vectors, so imaginary modes in it are weak evidence of instability. They came out at q = (0.5, 0.5, 0), 0.39i THz (its cell is too large to follow).
The zero-point energy is 23.1 meV/atom. The vibrational free energy is -57.9 meV/atom at 300 K and -433.8 at 900 K, with entropies of 5.37 and 8.61 k per atom.

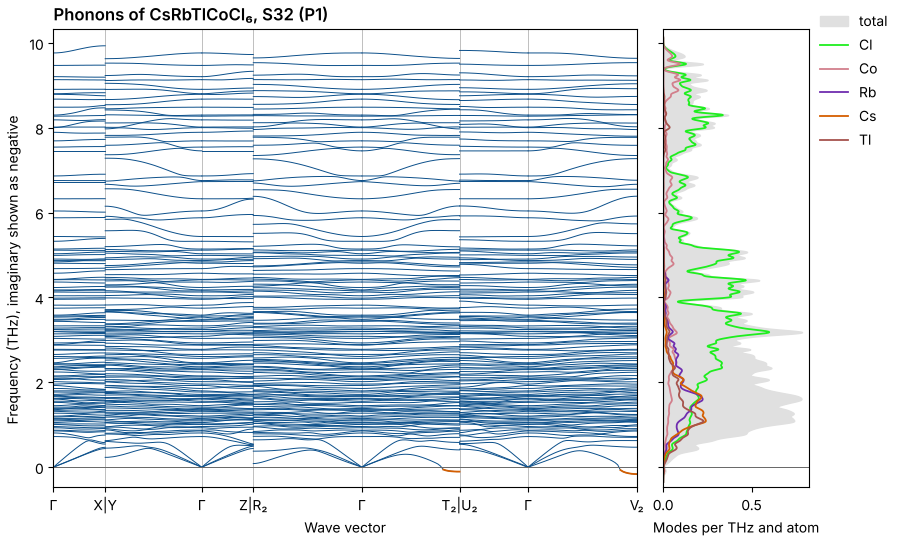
The phonon dispersion of S32, at +0.4 meV/atom, and its density of states by element, from finite displacements in a supercell of 640 atoms in the learned potential, with no splitting of longitudinal and transverse optical modes at Γ. The softest mode is 0.17i THz, too little to call it unstable. The top tenth of the frequency range, which ends near 9.9 THz, is 60% Cl and 39% Co by kinetic energy, and the lowest 15% of the modes are 30% Tl, 25% Cs, 25% Cl and 15% Rb.
